# Phonon polaritons: Na2Li3In2Cu3Ag2Sn4S2O12, polymorph F1

The nominal charges in Na2Li3In2Cu3Ag2Sn4S2O12 are Na +1, Li +1, In +1, Cu +1, Ag +1, Sn +4, S -2 and O -2.

The state of this polymorph that was run is F1-1.

The modes are from r²SCAN+rVV10, and the response to a field from r²SCAN, in our DFT code.

Light and a polar vibration of the same frequency mix into a phonon polariton. Its wave vector is k = 2πν√ε(ν), where ε(ν) is ε∞ plus each mode's S/(ν₀² − ν²). The strengths S follow from the Born charges and the modes, and are printed in the log of the infrared spectrum.

With ε∞ of 9.168, 4.788 and 5.209 along x, y and z, and without damping, these give the following. A dash marks a negative permittivity, at which no wave travels. Only the diagonal is used, which is approximate in a crystal of this low symmetry.

| cm⁻¹ | ε xx | ε yy | ε zz | k/2π along x, y, z's fields (cm⁻¹) |
| --- | --- | --- | --- | --- |
| 10.4 | 17.20 | 12.86 | 11.34 | 43 37 35 |
| 20.4 | 17.47 | 13.19 | 11.42 | 85 74 69 |
| 30.4 | 18.38 | 14.27 | 11.59 | 130 115 103 |
| 40.4 | 13.15 | 8.79 | 11.67 | 146 120 138 |
| 50.4 | 17.45 | 15.63 | 12.54 | 211 199 178 |
| 60.4 | 18.56 | 9.97 | 12.45 | 260 191 213 |
| 70.4 | 15.89 | 12.84 | 7.53 | 281 252 193 |
| 80.4 | -18.12 | -32.02 | 8.88 | – – 240 |
| 90.4 | 19.26 | 22.76 | 17.46 | 397 431 378 |
| 100.4 | 28.74 | 16.31 | 11.76 | 538 406 344 |
| 110.4 | 15.74 | 8.12 | 10.93 | 438 315 365 |
| 120.4 | 19.10 | 8.86 | 12.62 | 526 358 428 |
| 130.4 | 34.63 | 13.97 | 22.53 | 767 487 619 |
| 140.4 | 28.43 | 26.70 | 22.14 | 749 725 661 |
| 150.4 | 55.38 | 10.33 | 4.92 | 1119 483 333 |
| 160.4 | 10.87 | 13.87 | 8.18 | 529 597 459 |
| 170.4 | 11.41 | 17.88 | 12.81 | 576 721 610 |
| 180.4 | 46.07 | 38.86 | 12.58 | 1224 1125 640 |
| 190.4 | 5.65 | -18.59 | 2.45 | 452 – 298 |
| 200.4 | -7.86 | -44.99 | 4.22 | – – 412 |
| 210.4 | 22.40 | 4.72 | 111.07 | 996 457 2217 |
| 220.4 | 30.93 | 18.38 | 47.93 | 1226 945 1526 |
| 230.4 | 13.49 | -10.63 | 0.96 | 846 – 226 |
| 240.4 | 6.52 | 3.59 | 15.32 | 614 455 941 |
| 250.4 | 10.10 | 4.54 | 4.23 | 796 533 515 |
| 260.4 | 15.01 | -2.26 | -3.63 | 1009 – – |
| 270.4 | 22.33 | 7.31 | 5.58 | 1278 731 639 |
| 280.4 | 14.84 | 36.88 | 19.89 | 1080 1703 1251 |
| 290.4 | 16.90 | 14.39 | 10.36 | 1194 1101 935 |
| 300.4 | 34.98 | 7.51 | 18.96 | 1777 823 1308 |
| 310.4 | 3.03 | 18.04 | 13.92 | 540 1318 1158 |
| 320.4 | 13.76 | 2.90 | 1.65 | 1189 545 412 |
| 330.4 | 17.36 | 7.15 | 4.27 | 1377 883 683 |
| 340.4 | 14.52 | 5.36 | 16.06 | 1297 788 1364 |
| 350.4 | -0.38 | 4.40 | 6.66 | – 735 904 |
| 360.4 | 1.54 | 2.85 | -13.13 | 447 609 – |
| 370.4 | 6.95 | 5.98 | 1.81 | 977 906 498 |
| 380.4 | 7.94 | 6.86 | 4.41 | 1072 996 799 |
| 390.4 | 9.96 | 7.99 | 6.81 | 1232 1104 1019 |
| 400.4 | 12.11 | 9.50 | 10.10 | 1393 1234 1273 |
| 410.4 | 10.77 | 9.59 | 2.64 | 1347 1271 667 |
| 420.4 | 57.87 | 17.19 | 12.34 | 3198 1743 1477 |
| 430.4 | 9.38 | 8.18 | 13.10 | 1318 1231 1558 |
| 440.4 | 14.69 | 11.19 | 48.79 | 1688 1473 3076 |
| 450.4 | 19.28 | 11.58 | -0.20 | 1978 1533 – |
| 460.4 | 28.73 | -61.56 | -15.96 | 2468 – – |
| 470.4 | -5.57 | -55.57 | 0.36 | – – 283 |
| 480.4 | -1.58 | -5.18 | -3.27 | – – – |
| 490.4 | 10.25 | 3.95 | 9.19 | 1570 975 1487 |
| 500.4 | 27.42 | 14.09 | 22.91 | 2620 1878 2395 |
| 510.4 | 1.45 | -10.69 | -71.31 | 615 – – |
| 520.4 | 20.64 | 11.10 | -4.93 | 2364 1733 – |
| 530.4 | -44.61 | -26.35 | -2.32 | – – – |
| 540.4 | 131.78 | 84.52 | 1393.56 | 6204 4968 20173 |
| 550.4 | 0.02 | 6.82 | -1.46 | 70 1437 – |
| 560.4 | 1.66 | 24.53 | -20.30 | 722 2776 – |
| 570.4 | 7.66 | -11.24 | 1.52 | 1578 – 703 |
| 580.4 | 2.66 | -7.86 | -1.64 | 946 – – |
| 590.4 | 4.16 | -3.70 | 0.58 | 1204 – 451 |
| 600.4 | 4.20 | -1.03 | -2.26 | 1231 – – |
| 610.4 | 5.50 | -1.10 | 0.51 | 1431 – 437 |
| 620.4 | 7.55 | 16.73 | 7.07 | 1705 2537 1649 |
| 630.4 | 5.12 | -2.27 | 1.22 | 1426 – 698 |
| 640.4 | 6.31 | 0.40 | 2.07 | 1609 407 922 |
| 650.4 | 5.60 | 0.19 | 2.52 | 1539 283 1033 |
| 660.4 | 6.01 | 0.76 | 0.68 | 1619 575 545 |
| 670.4 | 6.34 | 1.16 | 1.90 | 1687 721 923 |
| 680.4 | 6.54 | 1.45 | 2.26 | 1741 819 1022 |
| 690.4 | 6.71 | 1.69 | 2.50 | 1789 897 1091 |
| 700.4 | 6.86 | 1.89 | 2.68 | 1834 963 1147 |
| 710.4 | 6.99 | 2.07 | 2.84 | 1878 1022 1197 |
| 720.4 | 7.10 | 2.23 | 2.97 | 1920 1075 1242 |
| 730.4 | 7.20 | 2.37 | 3.09 | 1960 1123 1284 |
| 740.4 | 7.30 | 2.49 | 3.20 | 2000 1169 1324 |
| 750.4 | 7.38 | 2.61 | 3.29 | 2039 1211 1362 |
| 760.4 | 7.46 | 2.71 | 3.38 | 2077 1251 1398 |
| 770.4 | 7.53 | 2.80 | 3.46 | 2114 1290 1434 |
| 780.4 | 7.60 | 2.89 | 3.54 | 2151 1327 1468 |
| 790.4 | 7.66 | 2.97 | 3.60 | 2187 1362 1501 |
| 800.4 | 7.72 | 3.05 | 3.67 | 2223 1397 1533 |
| 810.4 | 7.77 | 3.11 | 3.73 | 2259 1430 1565 |
| 820.4 | 7.82 | 3.18 | 3.78 | 2294 1463 1596 |

Where some of the whole tensor's principal values are negative and others positive the crystal is hyperbolic, and guides light on cones. These are the ranges over which the number of negative values stays the same, leaving out those narrower than 3 cm⁻¹:

| From (cm⁻¹) | To (cm⁻¹) | Signs |
| --- | --- | --- |
| 152 | 157 | one principal value negative |
| 182 | 185 | one principal value negative |
| 229 | 236 | one principal value negative |
| 248 | 251 | one principal value negative |
| 259 | 262 | one principal value negative |
| 274 | 277 | one principal value negative |
| 282 | 290 | one principal value negative |
| 291 | 295 | one principal value negative |
| 308 | 313 | one principal value negative |
| 313 | 323 | one principal value negative |
| 335 | 342 | one principal value negative |
| 344 | 356 | one principal value negative |
| 357 | 368 | one principal value negative |
| 407 | 411 | one principal value negative |
| 442 | 449 | one principal value negative |
| 460 | 464 | one principal value negative |
| 466 | 470 | one principal value negative |
| 473 | 478 | one principal value negative |
| 478 | 483 | two negative |
| 483 | 486 | one principal value negative |
| 512 | 518 | two negative |
| 518 | 525 | one principal value negative |
| 530 | 535 | two negative |
| 535 | 538 | one principal value negative |
| 542 | 549 | two negative |
| 550 | 557 | one principal value negative |
| 559 | 564 | one principal value negative |
| 564 | 572 | two negative |
| 572 | 586 | two negative |
| 586 | 597 | one principal value negative |
| 598 | 602 | two negative |
| 605 | 616 | one principal value negative |
| 617 | 621 | one principal value negative |
| 622 | 629 | one principal value negative |
| 630 | 637 | one principal value negative |
| 645 | 650 | one principal value negative |
| 656 | 660 | one principal value negative |

A flat face binds a surface polariton near where ε rises through −1, and a small sphere resonates where it rises through −2. Taking each axis as if it were isotropic, and leaving out crossings that lie within 1 cm⁻¹ of a mode with strength along that axis:

| Axis | ε = −1 (cm⁻¹) | ε = −2 (cm⁻¹) |
| --- | --- | --- |
| x | 157, 167, 186, 238, 277, 283, 310, 337, 350, 359, 423, 481, 504, 536, 549, 566, 574 | 156, 167, 238, 277, 283, 310, 337, 350, 359, 422, 480, 504, 536, 547, 565, 573 |
| y | 56, 194, 201, 208, 261, 286, 294, 317, 337, 346, 359, 427, 462, 466, 484, 513, 536, 539, 542, 600, 611, 628, 631, 646 | 56, 194, 201, 208, 234, 260, 285, 294, 317, 336, 346, 358, 427, 462, 466, 483, 513, 536, 542, 608, 625 |
| z | 145, 149, 230, 246, 249, 254, 261, 283, 309, 319, 328, 348, 366, 409, 448, 450, 455, 462, 481, 523, 528, 531, 551, 569, 583, 602, 622, 658 | 145, 229, 246, 249, 254, 261, 283, 309, 318, 347, 365, 409, 447, 450, 454, 462, 481, 522, 528, 530, 550, 569, 579, 601, 658 |

With a break of under 0.5 cm⁻¹ taken as none, the widest band in which ε is under −1 is 540.4–548.6 cm⁻¹ along x, 571.7–600.5 cm⁻¹ along y and 509.5–523.1 cm⁻¹ along z. Such a band can end within 1 cm⁻¹ of a mode, and so at a crossing that the table leaves out.

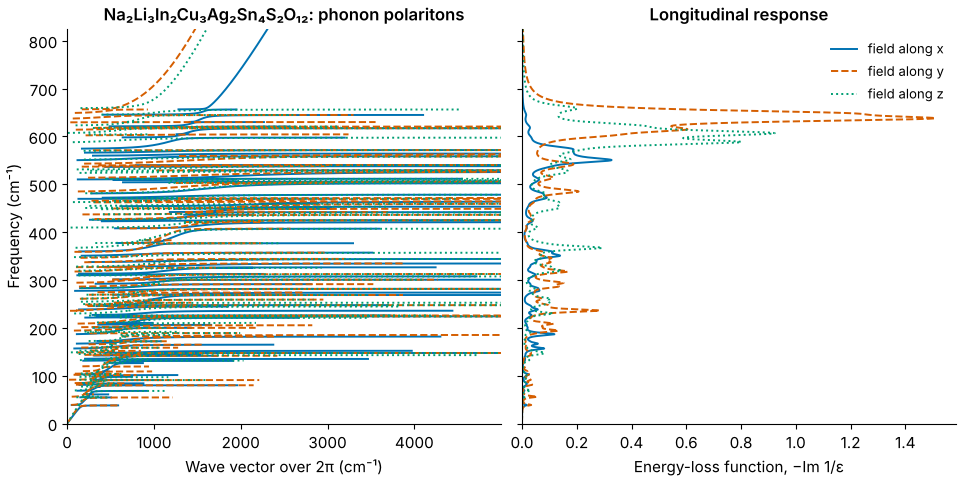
Left: the dispersion of light in polymorph F1 of Na2Li3In2Cu3Ag2Sn4S2O12, without damping, for a field along each Cartesian axis. No wave travels where a curve is missing. Right: the energy-loss function with the assumed widths, which peaks at the longitudinal frequencies.

The widest ranges over which it is hyperbolic without a break, on a grid with steps of 0.14 cm⁻¹, are 572–616, 460–486 and 507–525 cm⁻¹.
